# Local structure and the atoms' vibrations: Ca5Mg4H14S2, polymorph F1

The nominal charges in Ca5Mg4H14S2 are Ca +2, Mg +2, H -1 and S -2.

The phonons here are calculated in the learned interatomic potential that was used for the structure search.

Total scattering and X-ray absorption fine structure see distances between atoms, blurred by vibration. Neighbours tend to move together, so the blur is less than their separate motions would give. For two atoms joined by the unit vector d, the mean square relative displacement is σ² = d·U₁·d + d·U₂·d − 2⟨(d·u₁)(d·u₂)⟩, where U is an atom's own mean square displacement and the last term is summed over all the phonons with their phases.

Polymorph F1's values are those of ordering F1-1 (P1, 50 atoms) alone. It stands for 100% of the weight at 300 K, which is its own and that of any other orderings that weren't calculated and are assigned to it. It is periodic, so disorder among the sites isn't included.

## Polymorph F1

The phonons are the learned potential's, from a supercell of 3350 atoms and a mesh of 8×6×6 wave vectors. Distances are those of its static structure, with no thermal expansion.

### Near contacts

Each row is a set of contacts that symmetry makes equal, in the first shell of its two elements. Two elements are listed if their shortest distance is within 1.25 times the larger of their nearest-neighbour distances. A shell ends at the widest gap in their distances that begins within 1.35 times the shortest. σ² is in Å². The last column is the share of the two atoms' separate motion at 300 K that their moving together removes.

| Pair | Length (Å) | In the primitive cell | σ² at 20 K | σ² at 100 K | σ² at 200 K | σ² at 300 K | σ² at 450 K | σ² at 600 K | Correlation |
| --- | --- | --- | --- | --- | --- | --- | --- | --- | --- |
| H–H | 2.234 | 1 | 0.0262 | 0.0264 | 0.0271 | 0.0281 | 0.0303 | 0.0334 | 25% |
| H–H | 2.241 | 1 | 0.0262 | 0.0265 | 0.0271 | 0.0282 | 0.0305 | 0.0336 | 24% |
| Mg–H | 1.793 | 1 | 0.0123 | 0.0124 | 0.0125 | 0.0128 | 0.0133 | 0.0143 | 46% |
| Mg–H | 1.794 | 1 | 0.0123 | 0.0123 | 0.0125 | 0.0127 | 0.0133 | 0.0142 | 44% |
| Mg–H | 1.830 | 1 | 0.0120 | 0.0121 | 0.0124 | 0.0130 | 0.0140 | 0.0154 | 46% |
| Mg–H | 1.832 | 1 | 0.0121 | 0.0121 | 0.0125 | 0.0130 | 0.0141 | 0.0155 | 45% |
| Mg–H | 1.835 | 1 | 0.0138 | 0.0138 | 0.0139 | 0.0142 | 0.0149 | 0.0161 | 43% |
| Mg–H | 1.837 | 1 | 0.0139 | 0.0139 | 0.0141 | 0.0144 | 0.0152 | 0.0164 | 57% |
| Mg–H | 1.871 | 1 | 0.0144 | 0.0144 | 0.0146 | 0.0150 | 0.0159 | 0.0173 | 49% |
| Mg–H | 1.885 | 1 | 0.0149 | 0.0150 | 0.0152 | 0.0157 | 0.0168 | 0.0184 | 46% |
| Mg–H | 1.887 | 1 | 0.0136 | 0.0137 | 0.0142 | 0.0150 | 0.0164 | 0.0183 | 39% |
| Mg–H | 1.892 | 1 | 0.0137 | 0.0138 | 0.0143 | 0.0150 | 0.0165 | 0.0184 | 39% |
| Mg–H | 1.908 | 1 | 0.0154 | 0.0155 | 0.0158 | 0.0163 | 0.0175 | 0.0194 | 39% |
| Mg–H | 1.919 | 1 | 0.0155 | 0.0156 | 0.0161 | 0.0167 | 0.0182 | 0.0203 | 42% |
| Mg–H | 1.920 | 1 | 0.0157 | 0.0158 | 0.0161 | 0.0166 | 0.0180 | 0.0200 | 40% |
| Mg–H | 1.925 | 1 | 0.0158 | 0.0158 | 0.0162 | 0.0169 | 0.0186 | 0.0208 | 39% |
| Mg–H | 1.929 | 1 | 0.0163 | 0.0169 | 0.0182 | 0.0197 | 0.0226 | 0.0261 | 35% |
| Mg–H | 1.938 | 1 | 0.0167 | 0.0168 | 0.0173 | 0.0180 | 0.0198 | 0.0222 | 37% |
| Mg–H | 1.938 | 1 | 0.0167 | 0.0168 | 0.0172 | 0.0179 | 0.0196 | 0.0221 | 36% |
| Mg–H | 1.941 | 1 | 0.0163 | 0.0164 | 0.0169 | 0.0176 | 0.0193 | 0.0217 | 38% |
| Mg–H | 1.945 | 1 | 0.0162 | 0.0163 | 0.0169 | 0.0177 | 0.0196 | 0.0221 | 36% |
| Mg–H | 1.945 | 1 | 0.0171 | 0.0173 | 0.0179 | 0.0188 | 0.0209 | 0.0237 | 36% |
| Mg–H | 1.969 | 1 | 0.0187 | 0.0189 | 0.0197 | 0.0209 | 0.0237 | 0.0273 | 45% |
| Mg–H | 1.978 | 1 | 0.0191 | 0.0193 | 0.0202 | 0.0216 | 0.0246 | 0.0285 | 46% |
| Mg–H | 1.989 | 1 | 0.0187 | 0.0190 | 0.0201 | 0.0216 | 0.0247 | 0.0286 | 44% |
| Mg–H | 2.000 | 1 | 0.0183 | 0.0185 | 0.0192 | 0.0204 | 0.0230 | 0.0265 | 29% |
| Mg–H | 2.002 | 1 | 0.0202 | 0.0205 | 0.0218 | 0.0237 | 0.0278 | 0.0327 | 39% |
| Mg–H | 2.006 | 1 | 0.0204 | 0.0207 | 0.0220 | 0.0240 | 0.0281 | 0.0331 | 39% |
| Mg–H | 2.021 | 1 | 0.0195 | 0.0197 | 0.0205 | 0.0219 | 0.0250 | 0.0289 | 29% |
| Mg–H | 2.061 | 1 | 0.0224 | 0.0228 | 0.0243 | 0.0268 | 0.0319 | 0.0381 | 26% |
| Mg–H | 2.066 | 1 | 0.0228 | 0.0234 | 0.0252 | 0.0279 | 0.0334 | 0.0400 | 25% |
| Mg–H | 2.069 | 1 | 0.0227 | 0.0230 | 0.0243 | 0.0265 | 0.0313 | 0.0372 | 24% |
| Mg–H | 2.101 | 1 | 0.0232 | 0.0239 | 0.0263 | 0.0297 | 0.0362 | 0.0437 | 21% |
| Mg–H | 2.115 | 1 | 0.0249 | 0.0269 | 0.0316 | 0.0373 | 0.0475 | 0.0588 | 34% |
| Mg–H | 2.122 | 1 | 0.0241 | 0.0252 | 0.0285 | 0.0329 | 0.0409 | 0.0500 | 18% |
| Mg–H | 2.125 | 1 | 0.0252 | 0.0264 | 0.0300 | 0.0349 | 0.0437 | 0.0537 | 28% |
| Mg–H | 2.183 | 1 | 0.0288 | 0.0330 | 0.0423 | 0.0532 | 0.0713 | 0.0906 | −8% |
| Mg–H | 2.193 | 1 | 0.0298 | 0.0342 | 0.0443 | 0.0561 | 0.0756 | 0.0963 | −10% |
| H–S | 3.016 | 1 | 0.0188 | 0.0191 | 0.0200 | 0.0214 | 0.0244 | 0.0282 | 28% |
| H–S | 3.025 | 1 | 0.0171 | 0.0175 | 0.0188 | 0.0204 | 0.0236 | 0.0274 | 21% |
| H–S | 3.026 | 1 | 0.0193 | 0.0196 | 0.0205 | 0.0220 | 0.0252 | 0.0292 | 28% |
| H–S | 3.030 | 1 | 0.0168 | 0.0171 | 0.0182 | 0.0198 | 0.0227 | 0.0263 | 22% |
| H–S | 3.037 | 1 | 0.0168 | 0.0172 | 0.0185 | 0.0201 | 0.0232 | 0.0269 | 23% |
| H–S | 3.044 | 1 | 0.0174 | 0.0178 | 0.0192 | 0.0210 | 0.0244 | 0.0285 | 22% |
| H–S | 3.111 | 1 | 0.0191 | 0.0197 | 0.0213 | 0.0233 | 0.0274 | 0.0322 | 17% |
| H–S | 3.115 | 1 | 0.0185 | 0.0190 | 0.0202 | 0.0219 | 0.0253 | 0.0294 | 24% |
| H–S | 3.116 | 1 | 0.0183 | 0.0187 | 0.0201 | 0.0219 | 0.0255 | 0.0298 | 26% |
| H–S | 3.124 | 1 | 0.0184 | 0.0188 | 0.0198 | 0.0214 | 0.0245 | 0.0285 | 22% |
| H–S | 3.124 | 1 | 0.0184 | 0.0188 | 0.0198 | 0.0214 | 0.0246 | 0.0285 | 23% |
| H–S | 3.137 | 1 | 0.0186 | 0.0189 | 0.0201 | 0.0217 | 0.0249 | 0.0290 | 23% |
| H–S | 3.141 | 1 | 0.0203 | 0.0210 | 0.0229 | 0.0255 | 0.0305 | 0.0363 | 29% |
| H–S | 3.142 | 1 | 0.0189 | 0.0193 | 0.0204 | 0.0221 | 0.0255 | 0.0297 | 23% |
| H–S | 3.144 | 1 | 0.0186 | 0.0190 | 0.0204 | 0.0222 | 0.0258 | 0.0302 | 24% |
| H–S | 3.146 | 1 | 0.0186 | 0.0190 | 0.0202 | 0.0218 | 0.0251 | 0.0292 | 23% |
| H–S | 3.157 | 1 | 0.0184 | 0.0191 | 0.0210 | 0.0236 | 0.0283 | 0.0337 | 22% |
| H–S | 3.159 | 1 | 0.0178 | 0.0184 | 0.0202 | 0.0226 | 0.0269 | 0.0319 | 24% |
| H–S | 3.161 | 1 | 0.0205 | 0.0212 | 0.0232 | 0.0259 | 0.0310 | 0.0370 | 30% |
| H–S | 3.171 | 1 | 0.0182 | 0.0188 | 0.0206 | 0.0230 | 0.0272 | 0.0322 | 24% |
| H–S | 3.183 | 1 | 0.0192 | 0.0197 | 0.0212 | 0.0232 | 0.0272 | 0.0320 | 17% |
| H–S | 3.205 | 1 | 0.0193 | 0.0198 | 0.0216 | 0.0241 | 0.0288 | 0.0343 | 22% |
| H–S | 3.220 | 1 | 0.0190 | 0.0194 | 0.0209 | 0.0231 | 0.0275 | 0.0326 | 24% |
| H–S | 3.260 | 1 | 0.0218 | 0.0227 | 0.0247 | 0.0276 | 0.0331 | 0.0397 | 19% |
| H–S | 3.270 | 1 | 0.0174 | 0.0183 | 0.0208 | 0.0238 | 0.0288 | 0.0345 | 14% |
| H–S | 3.291 | 1 | 0.0216 | 0.0224 | 0.0244 | 0.0271 | 0.0325 | 0.0389 | 19% |
| H–S | 3.296 | 1 | 0.0220 | 0.0225 | 0.0242 | 0.0266 | 0.0316 | 0.0377 | 17% |
| H–S | 3.317 | 1 | 0.0212 | 0.0217 | 0.0233 | 0.0256 | 0.0302 | 0.0359 | 26% |
| H–S | 3.322 | 1 | 0.0199 | 0.0202 | 0.0214 | 0.0232 | 0.0270 | 0.0317 | 21% |
| H–S | 3.327 | 1 | 0.0213 | 0.0218 | 0.0233 | 0.0257 | 0.0304 | 0.0361 | 26% |
| H–S | 3.327 | 1 | 0.0213 | 0.0219 | 0.0236 | 0.0261 | 0.0310 | 0.0369 | 23% |
| H–S | 3.329 | 1 | 0.0204 | 0.0209 | 0.0224 | 0.0245 | 0.0288 | 0.0340 | 23% |
| H–S | 3.330 | 1 | 0.0201 | 0.0205 | 0.0217 | 0.0236 | 0.0276 | 0.0324 | 22% |
| H–S | 3.335 | 1 | 0.0207 | 0.0219 | 0.0250 | 0.0289 | 0.0358 | 0.0435 | 17% |
| H–S | 3.337 | 1 | 0.0213 | 0.0218 | 0.0236 | 0.0261 | 0.0311 | 0.0370 | 17% |
| H–S | 3.338 | 1 | 0.0214 | 0.0220 | 0.0237 | 0.0261 | 0.0311 | 0.0370 | 23% |
| H–S | 3.339 | 1 | 0.0179 | 0.0189 | 0.0216 | 0.0249 | 0.0304 | 0.0366 | 18% |
| H–S | 3.345 | 1 | 0.0207 | 0.0211 | 0.0227 | 0.0249 | 0.0293 | 0.0347 | 22% |
| H–S | 3.374 | 1 | 0.0198 | 0.0209 | 0.0238 | 0.0275 | 0.0338 | 0.0409 | 18% |
| H–S | 3.396 | 1 | 0.0181 | 0.0190 | 0.0216 | 0.0247 | 0.0300 | 0.0360 | 15% |
| H–S | 3.440 | 1 | 0.0224 | 0.0246 | 0.0297 | 0.0358 | 0.0462 | 0.0574 | 12% |
| H–S | 3.582 | 1 | 0.0262 | 0.0288 | 0.0357 | 0.0443 | 0.0585 | 0.0737 | 11% |
| H–S | 3.825 | 1 | 0.0232 | 0.0246 | 0.0281 | 0.0326 | 0.0407 | 0.0498 | 9% |
| H–S | 3.843 | 1 | 0.0232 | 0.0247 | 0.0284 | 0.0331 | 0.0414 | 0.0507 | 8% |
| Ca–H | 2.194 | 1 | 0.0159 | 0.0160 | 0.0164 | 0.0170 | 0.0185 | 0.0206 | 34% |
| Ca–H | 2.199 | 1 | 0.0177 | 0.0178 | 0.0183 | 0.0193 | 0.0216 | 0.0246 | 33% |
| Ca–H | 2.200 | 1 | 0.0153 | 0.0156 | 0.0162 | 0.0172 | 0.0191 | 0.0215 | 41% |
| Ca–H | 2.200 | 1 | 0.0161 | 0.0162 | 0.0166 | 0.0172 | 0.0187 | 0.0209 | 33% |
| Ca–H | 2.202 | 1 | 0.0154 | 0.0156 | 0.0163 | 0.0173 | 0.0192 | 0.0217 | 41% |
| Ca–H | 2.203 | 1 | 0.0160 | 0.0162 | 0.0167 | 0.0175 | 0.0193 | 0.0218 | 37% |
| Ca–H | 2.208 | 1 | 0.0180 | 0.0181 | 0.0187 | 0.0197 | 0.0221 | 0.0253 | 32% |
| Ca–H | 2.218 | 1 | 0.0173 | 0.0175 | 0.0182 | 0.0193 | 0.0217 | 0.0248 | 37% |
| Ca–H | 2.218 | 1 | 0.0164 | 0.0166 | 0.0172 | 0.0181 | 0.0201 | 0.0228 | 36% |
| Ca–H | 2.220 | 1 | 0.0172 | 0.0174 | 0.0179 | 0.0188 | 0.0209 | 0.0237 | 37% |
| Ca–H | 2.226 | 1 | 0.0175 | 0.0178 | 0.0185 | 0.0196 | 0.0222 | 0.0255 | 36% |
| Ca–H | 2.241 | 1 | 0.0163 | 0.0165 | 0.0171 | 0.0181 | 0.0202 | 0.0230 | 33% |
| Ca–H | 2.248 | 1 | 0.0165 | 0.0167 | 0.0173 | 0.0183 | 0.0205 | 0.0233 | 32% |
| Ca–H | 2.251 | 1 | 0.0170 | 0.0172 | 0.0179 | 0.0189 | 0.0211 | 0.0241 | 36% |
| Ca–H | 2.251 | 1 | 0.0171 | 0.0173 | 0.0181 | 0.0191 | 0.0214 | 0.0245 | 35% |
| Ca–H | 2.253 | 1 | 0.0170 | 0.0172 | 0.0178 | 0.0187 | 0.0207 | 0.0235 | 35% |
| Ca–H | 2.260 | 1 | 0.0181 | 0.0182 | 0.0186 | 0.0193 | 0.0214 | 0.0242 | 32% |
| Ca–H | 2.261 | 1 | 0.0174 | 0.0175 | 0.0181 | 0.0190 | 0.0212 | 0.0241 | 35% |
| Ca–H | 2.276 | 1 | 0.0184 | 0.0188 | 0.0199 | 0.0216 | 0.0250 | 0.0291 | 34% |
| Ca–H | 2.285 | 1 | 0.0177 | 0.0179 | 0.0186 | 0.0196 | 0.0220 | 0.0251 | 31% |
| Ca–H | 2.295 | 1 | 0.0200 | 0.0203 | 0.0215 | 0.0232 | 0.0270 | 0.0317 | 29% |
| Ca–H | 2.295 | 1 | 0.0181 | 0.0183 | 0.0190 | 0.0202 | 0.0227 | 0.0260 | 30% |
| Ca–H | 2.298 | 1 | 0.0201 | 0.0204 | 0.0216 | 0.0234 | 0.0272 | 0.0320 | 28% |
| Ca–H | 2.299 | 1 | 0.0200 | 0.0202 | 0.0209 | 0.0223 | 0.0255 | 0.0297 | 28% |
| Ca–H | 2.307 | 1 | 0.0189 | 0.0192 | 0.0203 | 0.0219 | 0.0252 | 0.0293 | 29% |
| Ca–H | 2.309 | 1 | 0.0186 | 0.0189 | 0.0200 | 0.0215 | 0.0247 | 0.0287 | 35% |
| Ca–H | 2.311 | 1 | 0.0185 | 0.0188 | 0.0195 | 0.0207 | 0.0234 | 0.0269 | 26% |
| Ca–H | 2.312 | 1 | 0.0187 | 0.0189 | 0.0197 | 0.0209 | 0.0237 | 0.0273 | 26% |
| Ca–H | 2.315 | 1 | 0.0183 | 0.0188 | 0.0201 | 0.0219 | 0.0254 | 0.0298 | 27% |
| Ca–H | 2.318 | 1 | 0.0190 | 0.0192 | 0.0202 | 0.0217 | 0.0248 | 0.0289 | 29% |
| Ca–H | 2.321 | 1 | 0.0186 | 0.0189 | 0.0198 | 0.0212 | 0.0241 | 0.0279 | 27% |
| Ca–H | 2.322 | 1 | 0.0185 | 0.0192 | 0.0209 | 0.0231 | 0.0272 | 0.0322 | 24% |
| Ca–H | 2.323 | 1 | 0.0193 | 0.0196 | 0.0206 | 0.0223 | 0.0259 | 0.0303 | 28% |
| Ca–H | 2.323 | 1 | 0.0191 | 0.0194 | 0.0203 | 0.0219 | 0.0253 | 0.0295 | 28% |
| Ca–H | 2.325 | 1 | 0.0186 | 0.0189 | 0.0198 | 0.0212 | 0.0242 | 0.0280 | 27% |
| Ca–H | 2.328 | 1 | 0.0194 | 0.0197 | 0.0207 | 0.0223 | 0.0257 | 0.0300 | 28% |
| Ca–H | 2.335 | 1 | 0.0209 | 0.0212 | 0.0225 | 0.0245 | 0.0287 | 0.0339 | 28% |
| Ca–H | 2.342 | 1 | 0.0214 | 0.0216 | 0.0223 | 0.0238 | 0.0274 | 0.0321 | 33% |
| Ca–H | 2.350 | 1 | 0.0193 | 0.0197 | 0.0208 | 0.0226 | 0.0261 | 0.0306 | 24% |
| Ca–H | 2.351 | 1 | 0.0193 | 0.0197 | 0.0209 | 0.0226 | 0.0262 | 0.0306 | 24% |
| Ca–H | 2.354 | 1 | 0.0193 | 0.0197 | 0.0211 | 0.0233 | 0.0275 | 0.0326 | 24% |
| Ca–H | 2.356 | 1 | 0.0205 | 0.0210 | 0.0226 | 0.0248 | 0.0293 | 0.0348 | 23% |
| Ca–H | 2.357 | 1 | 0.0217 | 0.0221 | 0.0236 | 0.0259 | 0.0307 | 0.0366 | 26% |
| Ca–H | 2.359 | 1 | 0.0202 | 0.0208 | 0.0224 | 0.0248 | 0.0293 | 0.0348 | 25% |
| Ca–H | 2.359 | 1 | 0.0243 | 0.0246 | 0.0262 | 0.0289 | 0.0346 | 0.0416 | 28% |
| Ca–H | 2.359 | 1 | 0.0211 | 0.0216 | 0.0229 | 0.0250 | 0.0293 | 0.0347 | 23% |
| Ca–H | 2.360 | 1 | 0.0189 | 0.0194 | 0.0210 | 0.0232 | 0.0274 | 0.0324 | 24% |
| Ca–H | 2.365 | 1 | 0.0220 | 0.0226 | 0.0245 | 0.0273 | 0.0328 | 0.0393 | 25% |
| Ca–H | 2.368 | 1 | 0.0211 | 0.0214 | 0.0227 | 0.0248 | 0.0292 | 0.0345 | 25% |
| Ca–H | 2.368 | 1 | 0.0190 | 0.0196 | 0.0212 | 0.0233 | 0.0273 | 0.0322 | 23% |
| Ca–H | 2.372 | 1 | 0.0218 | 0.0222 | 0.0238 | 0.0263 | 0.0314 | 0.0375 | 20% |
| Ca–H | 2.372 | 1 | 0.0205 | 0.0214 | 0.0234 | 0.0261 | 0.0312 | 0.0373 | 22% |
| Ca–H | 2.374 | 1 | 0.0210 | 0.0213 | 0.0225 | 0.0245 | 0.0288 | 0.0340 | 24% |
| Ca–H | 2.380 | 1 | 0.0203 | 0.0208 | 0.0224 | 0.0248 | 0.0296 | 0.0353 | 23% |
| Ca–H | 2.390 | 1 | 0.0227 | 0.0234 | 0.0256 | 0.0287 | 0.0348 | 0.0419 | 21% |
| Ca–H | 2.401 | 1 | 0.0230 | 0.0235 | 0.0254 | 0.0284 | 0.0343 | 0.0413 | 17% |
| Ca–H | 2.402 | 1 | 0.0198 | 0.0206 | 0.0225 | 0.0250 | 0.0298 | 0.0354 | 18% |
| Ca–H | 2.403 | 1 | 0.0237 | 0.0241 | 0.0258 | 0.0285 | 0.0342 | 0.0410 | 21% |
| Ca–H | 2.407 | 1 | 0.0279 | 0.0284 | 0.0309 | 0.0352 | 0.0438 | 0.0537 | 20% |
| Ca–H | 2.424 | 1 | 0.0217 | 0.0224 | 0.0243 | 0.0269 | 0.0322 | 0.0385 | 19% |
| Ca–H | 2.435 | 1 | 0.0230 | 0.0239 | 0.0264 | 0.0299 | 0.0364 | 0.0440 | 19% |
| Ca–H | 2.441 | 1 | 0.0237 | 0.0243 | 0.0262 | 0.0292 | 0.0353 | 0.0425 | 16% |
| Ca–H | 2.442 | 1 | 0.0253 | 0.0259 | 0.0281 | 0.0317 | 0.0388 | 0.0471 | 17% |
| Ca–H | 2.450 | 1 | 0.0225 | 0.0235 | 0.0261 | 0.0295 | 0.0360 | 0.0435 | 17% |
| Ca–H | 2.456 | 1 | 0.0245 | 0.0256 | 0.0285 | 0.0325 | 0.0401 | 0.0489 | 17% |
| Ca–H | 2.476 | 1 | 0.0260 | 0.0268 | 0.0297 | 0.0340 | 0.0422 | 0.0516 | 11% |
| Ca–H | 2.480 | 1 | 0.0262 | 0.0273 | 0.0306 | 0.0354 | 0.0443 | 0.0544 | 8% |
| Ca–H | 2.486 | 1 | 0.0251 | 0.0259 | 0.0284 | 0.0322 | 0.0395 | 0.0481 | 13% |
| Ca–H | 2.719 | 1 | 0.0347 | 0.0411 | 0.0553 | 0.0718 | 0.0987 | 0.1270 | −20% |
| Ca–H | 2.786 | 1 | 0.0269 | 0.0296 | 0.0361 | 0.0441 | 0.0577 | 0.0725 | −11% |
| Ca–H | 2.797 | 1 | 0.0268 | 0.0294 | 0.0359 | 0.0438 | 0.0573 | 0.0719 | −10% |
| Ca–H | 2.800 | 1 | 0.0349 | 0.0432 | 0.0597 | 0.0785 | 0.1088 | 0.1404 | −25% |
| Mg–S | 2.548 | 1 | 0.0044 | 0.0047 | 0.0061 | 0.0081 | 0.0113 | 0.0148 | 48% |
| Mg–S | 2.548 | 1 | 0.0044 | 0.0047 | 0.0061 | 0.0080 | 0.0113 | 0.0147 | 47% |
| Mg–S | 2.548 | 1 | 0.0045 | 0.0048 | 0.0063 | 0.0083 | 0.0117 | 0.0153 | 48% |
| Mg–S | 2.552 | 1 | 0.0044 | 0.0047 | 0.0061 | 0.0081 | 0.0113 | 0.0147 | 48% |
| Mg–S | 2.565 | 1 | 0.0045 | 0.0049 | 0.0064 | 0.0085 | 0.0120 | 0.0156 | 45% |
| Mg–S | 2.570 | 1 | 0.0045 | 0.0048 | 0.0064 | 0.0084 | 0.0119 | 0.0155 | 44% |
| Mg–S | 2.570 | 1 | 0.0046 | 0.0049 | 0.0065 | 0.0086 | 0.0121 | 0.0158 | 45% |
| Mg–S | 2.570 | 1 | 0.0045 | 0.0049 | 0.0064 | 0.0085 | 0.0120 | 0.0157 | 45% |
| Mg–S | 2.619 | 1 | 0.0056 | 0.0065 | 0.0095 | 0.0132 | 0.0190 | 0.0249 | 37% |
| Mg–S | 2.626 | 1 | 0.0060 | 0.0073 | 0.0110 | 0.0153 | 0.0222 | 0.0292 | 36% |
| Mg–S | 2.735 | 1 | 0.0088 | 0.0144 | 0.0250 | 0.0363 | 0.0536 | 0.0711 | 15% |
| Mg–S | 2.773 | 1 | 0.0104 | 0.0190 | 0.0341 | 0.0500 | 0.0742 | 0.0985 | 8% |
| Ca–S | 2.788 | 1 | 0.0037 | 0.0041 | 0.0055 | 0.0073 | 0.0104 | 0.0136 | 51% |
| Ca–S | 2.800 | 1 | 0.0038 | 0.0042 | 0.0057 | 0.0077 | 0.0109 | 0.0143 | 50% |
| Ca–S | 2.806 | 1 | 0.0037 | 0.0041 | 0.0056 | 0.0075 | 0.0106 | 0.0138 | 46% |
| Ca–S | 2.816 | 1 | 0.0038 | 0.0042 | 0.0057 | 0.0077 | 0.0110 | 0.0144 | 46% |
| Ca–S | 2.897 | 1 | 0.0048 | 0.0058 | 0.0088 | 0.0123 | 0.0178 | 0.0234 | 44% |
| Ca–S | 2.949 | 1 | 0.0052 | 0.0065 | 0.0101 | 0.0142 | 0.0207 | 0.0273 | 33% |
| Ca–S | 2.950 | 1 | 0.0049 | 0.0058 | 0.0087 | 0.0122 | 0.0176 | 0.0232 | 33% |
| Ca–S | 2.969 | 1 | 0.0051 | 0.0066 | 0.0103 | 0.0146 | 0.0213 | 0.0281 | 31% |
| Ca–S | 3.003 | 1 | 0.0051 | 0.0062 | 0.0095 | 0.0134 | 0.0194 | 0.0256 | 29% |
| Ca–S | 3.004 | 1 | 0.0052 | 0.0064 | 0.0099 | 0.0140 | 0.0204 | 0.0269 | 27% |
| Ca–S | 3.012 | 1 | 0.0053 | 0.0066 | 0.0103 | 0.0146 | 0.0213 | 0.0281 | 26% |
| Ca–S | 3.012 | 1 | 0.0052 | 0.0063 | 0.0097 | 0.0137 | 0.0200 | 0.0263 | 28% |
| Ca–S | 3.029 | 1 | 0.0056 | 0.0072 | 0.0114 | 0.0162 | 0.0238 | 0.0314 | 21% |
| Ca–S | 3.164 | 1 | 0.0067 | 0.0093 | 0.0156 | 0.0225 | 0.0332 | 0.0439 | 1% |
| Ca–S | 3.177 | 1 | 0.0069 | 0.0097 | 0.0163 | 0.0236 | 0.0347 | 0.0460 | −1% |
| Ca–S | 3.321 | 1 | 0.0067 | 0.0096 | 0.0161 | 0.0232 | 0.0342 | 0.0454 | −2% |

Where a shell is narrow, a measurement sees its thermal σ² and the static variance of its lengths added together. By kind, and split at any gap of over 0.2 Å, these are:

| Pair | Contacts in the primitive cell | Mean length (Å) | Static variance (Å²) | Thermal σ² at 20 K (Å²) | At 300 K | Range of lengths (Å) | Range of σ² at 300 K |
| --- | --- | --- | --- | --- | --- | --- | --- |
| H–H | 2 | 2.237 | 0.0000 | 0.0262 | 0.0281 | 2.234 to 2.241 | 0.0281 to 0.0282 |
| Mg–H | 36 | 1.966 | 0.0110 | 0.0181 | 0.0221 | 1.793 to 2.193 | 0.0127 to 0.0561 |
| H–S from 3.02 Å | 42 | 3.221 | 0.0167 | 0.0196 | 0.0245 | 3.016 to 3.582 | 0.0198 to 0.0443 |
| H–S from 3.83 Å | 2 | 3.834 | 0.0001 | 0.0232 | 0.0329 | 3.825 to 3.843 | 0.0326 to 0.0331 |
| Ca–H from 2.19 Å | 68 | 2.326 | 0.0060 | 0.0199 | 0.0235 | 2.194 to 2.486 | 0.0170 to 0.0354 |
| Ca–H from 2.72 Å | 4 | 2.776 | 0.0011 | 0.0308 | 0.0595 | 2.719 to 2.800 | 0.0438 to 0.0785 |
| Mg–S | 12 | 2.602 | 0.0053 | 0.0056 | 0.0151 | 2.548 to 2.773 | 0.0080 to 0.0500 |
| Ca–S | 16 | 2.981 | 0.0206 | 0.0051 | 0.0140 | 2.788 to 3.321 | 0.0073 to 0.0236 |

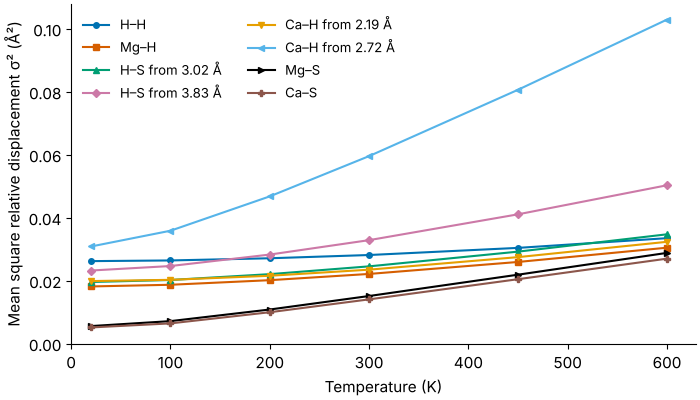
The mean σ² of each kind of near contact in F1. A stiff bond has a small value that rises slowly.

### Pair distribution

Every pair within 13.5 Å adds a Gaussian of variance σ² at its distance. With ρᵢⱼ(r) the pairs of two elements per Å and per atom, each counted from both of its atoms, ρ the atoms per Å³ and w an element's weight, G(r) = Σ wᵢ·wⱼ·ρᵢⱼ(r)/(⟨w⟩²·r) − 4πr·ρ. Here ρ = 1/12.200. For X-rays w is taken as the atomic number. At 300 K, in 1/Å²:

| r (Å) | X-rays |
| --- | --- |
| 1.20 | −1.24 |
| 1.30 | −1.34 |
| 1.40 | −1.44 |
| 1.50 | −1.54 |
| 1.60 | −1.61 |
| 1.70 | −1.62 |
| 1.80 | −1.57 |
| 1.90 | −1.57 |
| 2.00 | −1.59 |
| 2.10 | −1.52 |
| 2.20 | −1.36 |
| 2.30 | −1.31 |
| 2.40 | −1.12 |
| 2.50 | −0.29 |
| 2.60 | −0.25 |
| 2.70 | −0.77 |
| 2.80 | −0.23 |
| 2.90 | 0.00 |
| 3.00 | 0.06 |
| 3.10 | 0.03 |
| 3.20 | 0.35 |
| 3.30 | 0.57 |
| 3.40 | 1.17 |
| 3.50 | 3.70 |
| 3.60 | 7.38 |
| 3.70 | 7.34 |
| 3.80 | 4.09 |
| 3.90 | 1.64 |
| 4.00 | −0.29 |
| 4.10 | −1.85 |
| 4.20 | −2.70 |
| 4.30 | −3.18 |
| 4.40 | −3.46 |
| 4.50 | −3.52 |
| 4.60 | −3.25 |
| 4.70 | −2.45 |
| 4.80 | −1.37 |
| 4.90 | −0.59 |
| 5.00 | −0.12 |
| 5.10 | 0.68 |
| 5.20 | 1.24 |
| 5.30 | 0.88 |
| 5.40 | −0.14 |
| 5.50 | −0.95 |
| 5.60 | −0.83 |
| 5.70 | −0.15 |
| 5.80 | 0.42 |
| 5.90 | 0.41 |
| 6.00 | −0.11 |
| 6.10 | −0.28 |
| 6.20 | 0.53 |
| 6.30 | 2.06 |
| 6.40 | 3.18 |
| 6.50 | 2.92 |
| 6.60 | 1.38 |
| 6.70 | −0.24 |
| 6.80 | −0.78 |
| 6.90 | −0.32 |
| 7.00 | 0.25 |
| 7.10 | 0.58 |
| 7.20 | 0.89 |
| 7.30 | 0.59 |
| 7.40 | −0.53 |
| 7.50 | −1.27 |
| 7.60 | −1.41 |
| 7.70 | −1.62 |
| 7.80 | −1.98 |
| 7.90 | −1.94 |
| 8.00 | −1.26 |

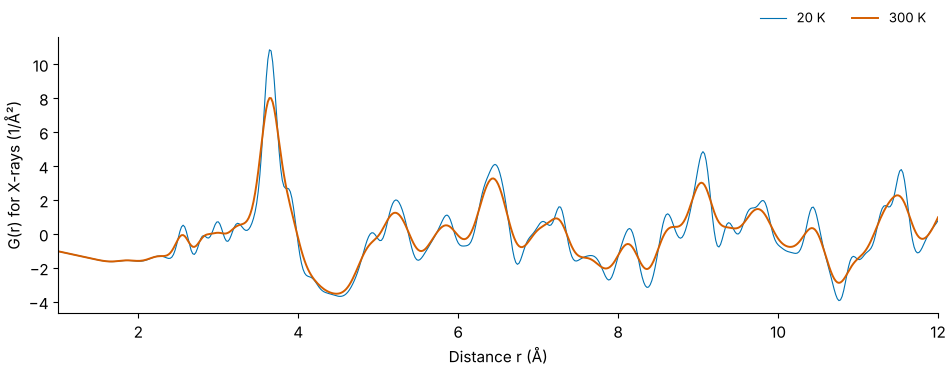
The reduced pair distribution function of F1 at 20 and 300 K, weighted for X-rays. The peaks' widths come from harmonic vibration alone, with no instrument's blur.

### Kinetic energies and isotopes

An atom's kinetic energy K is half of its share of every mode's energy, and its mean force constant is its mass times its mean square angular frequency. K exceeds the classical 3kT/2 by an amount that, when hot, goes as the force constant over the mass, so among one element's sites the stiffest draws the heavy isotopes most. Modes too soft to count elsewhere are given their classical energy here. For a nominal isotope one unit heavier than the element's mean mass m, whether or not it has one, ln β = (K/kT − 3/2)/(m + 1), to first order in the mass. For the first site below at 300 K that is (90.988/25.852 − 1.5)/(1.01 + 1) = 1005.77×10⁻³. Between two phases at equilibrium the difference of their 1000 ln β is the vibrational part of the fractionation, per thousand. In the heaviest elements the nucleus's size matters more.

| Element | Atoms | Nearest neighbour (Å) | K at 20 K (meV) | K at 300 K | K at 600 K | Force constant (N/m) | 1000 ln β at 300 K | At 600 K |
| --- | --- | --- | --- | --- | --- | --- | --- | --- |
| H | 1 | 2.066 | 88.072 | 90.988 | 109.959 | 58 | 1005.77 | 312.10 |
| H | 1 | 2.061 | 88.844 | 91.409 | 109.905 | 57 | 1013.88 | 311.58 |
| H | 1 | 1.945 | 96.436 | 98.303 | 114.814 | 66 | 1146.69 | 358.87 |
| H | 1 | 1.938 | 90.982 | 93.054 | 110.826 | 58 | 1045.55 | 320.46 |
| H | 1 | 1.871 | 87.985 | 91.042 | 110.083 | 58 | 1006.81 | 313.30 |
| H | 1 | 1.908 | 88.496 | 91.228 | 109.954 | 57 | 1010.38 | 312.06 |
| H | 1 | 1.830 | 90.842 | 95.809 | 115.752 | 73 | 1098.63 | 367.90 |
| H | 1 | 1.919 | 81.723 | 86.274 | 106.912 | 52 | 914.96 | 282.75 |
| H | 1 | 1.793 | 102.512 | 104.598 | 120.287 | 78 | 1267.95 | 411.58 |
| H | 1 | 1.978 | 77.255 | 81.718 | 103.435 | 45 | 827.19 | 249.26 |
| H | 1 | 1.929 | 82.126 | 86.288 | 106.824 | 52 | 915.23 | 281.91 |
| H | 1 | 2.000 | 90.589 | 92.814 | 110.734 | 58 | 1040.93 | 319.57 |
| H | 1 | 1.835 | 105.966 | 107.285 | 121.471 | 79 | 1319.71 | 422.99 |
| H | 1 | 2.006 | 88.929 | 91.809 | 110.402 | 58 | 1021.58 | 316.37 |
| H | 1 | 1.794 | 101.222 | 103.495 | 119.633 | 77 | 1246.70 | 405.28 |
| H | 1 | 2.069 | 87.860 | 90.780 | 109.789 | 57 | 1001.76 | 310.46 |
| H | 1 | 1.885 | 97.968 | 99.781 | 115.900 | 68 | 1175.15 | 369.33 |
| H | 1 | 1.938 | 91.425 | 93.444 | 111.088 | 59 | 1053.08 | 322.97 |
| H | 1 | 1.945 | 88.482 | 91.081 | 109.638 | 56 | 1007.56 | 309.01 |
| H | 1 | 1.920 | 87.264 | 90.097 | 109.140 | 56 | 988.60 | 304.22 |
| H | 1 | 1.887 | 88.101 | 92.403 | 112.211 | 64 | 1033.02 | 333.79 |
| H | 1 | 1.969 | 78.144 | 82.482 | 103.960 | 46 | 841.91 | 254.32 |
| H | 1 | 2.101 | 85.424 | 88.018 | 107.263 | 52 | 948.55 | 286.13 |
| H | 1 | 1.989 | 87.559 | 90.033 | 108.783 | 55 | 987.36 | 300.78 |
| H | 1 | 2.115 | 83.251 | 86.006 | 105.862 | 49 | 909.79 | 272.64 |
| H | 1 | 2.021 | 88.686 | 90.926 | 109.279 | 55 | 1004.57 | 305.55 |
| H | 1 | 1.837 | 105.067 | 106.412 | 120.770 | 78 | 1302.89 | 416.23 |
| H | 1 | 2.002 | 88.435 | 91.345 | 110.062 | 57 | 1012.64 | 313.09 |
| Mg | 1 | 1.945 | 21.282 | 43.529 | 80.092 | 101 | 7.26 | 1.94 |
| Mg | 1 | 1.830 | 23.906 | 44.761 | 80.830 | 132 | 9.15 | 2.50 |
| Mg | 1 | 1.938 | 23.610 | 43.940 | 80.241 | 105 | 7.89 | 2.05 |
| Mg | 1 | 1.793 | 18.531 | 43.158 | 79.990 | 99 | 6.69 | 1.86 |
| Mg | 1 | 1.871 | 20.859 | 43.779 | 80.301 | 111 | 7.64 | 2.10 |
| Mg | 1 | 1.832 | 23.860 | 44.708 | 80.800 | 131 | 9.06 | 2.48 |
| Mg | 1 | 1.938 | 23.700 | 43.986 | 80.268 | 106 | 7.96 | 2.07 |
| Mg | 1 | 1.794 | 21.366 | 43.764 | 80.292 | 111 | 7.62 | 2.09 |
| S | 1 | 2.565 | 20.224 | 42.707 | 79.584 | 104 | 4.60 | 1.19 |
| S | 1 | 2.548 | 20.254 | 42.709 | 79.594 | 105 | 4.60 | 1.19 |
| S | 1 | 2.548 | 20.613 | 42.854 | 79.660 | 108 | 4.77 | 1.23 |
| S | 1 | 2.570 | 20.515 | 42.730 | 79.601 | 106 | 4.62 | 1.20 |
| Ca | 1 | 2.194 | 21.043 | 43.292 | 79.945 | 156 | 4.25 | 1.12 |
| Ca | 1 | 2.251 | 16.254 | 41.478 | 78.959 | 91 | 2.54 | 0.66 |
| Ca | 1 | 2.241 | 18.167 | 42.071 | 79.275 | 111 | 3.10 | 0.81 |
| Ca | 1 | 2.200 | 17.364 | 41.902 | 79.205 | 108 | 2.94 | 0.78 |
| Ca | 1 | 2.315 | 17.041 | 41.660 | 79.050 | 96 | 2.71 | 0.70 |
| Ca | 1 | 2.203 | 18.649 | 42.358 | 79.435 | 122 | 3.37 | 0.88 |
| Ca | 1 | 2.251 | 16.961 | 41.715 | 79.085 | 99 | 2.77 | 0.72 |
| Ca | 1 | 2.276 | 17.102 | 41.711 | 79.081 | 99 | 2.76 | 0.72 |
| Ca | 1 | 2.202 | 17.286 | 41.891 | 79.202 | 107 | 2.93 | 0.77 |
| Ca | 1 | 2.357 | 16.525 | 41.504 | 78.967 | 91 | 2.57 | 0.66 |

## Limits

As a test, six supercells were drawn from the harmonic phonons' own distribution of displacements, with zero-point motion. This is the rms force that the harmonic constants miss in them, as a share of the whole, at the first of 100, 300 and 600 K where it passes 40%. The test's supercell is smaller than the phonons', and has harmonic constants of its own. A large share need not shift an element's mean frequency much.

| T (K) | All atoms of F1 | H | Mg | S | Ca |
| --- | --- | --- | --- | --- | --- |
| 100 | 35% | 31% | 44% | 23% | 39% |
| 300 | 45% | 41% | 58% | 27% | 41% |

The motion is harmonic, so the peaks are symmetric. These values have no error bar of their own. In F1 45% of the rms force at 300 K isn't harmonic, so its values at that temperature and above are rough. For Mg in F1 44% of the rms force isn't harmonic at 100 K, so that element's motion is rough from there. No separate long-range electric term is added to the phonons, so the splitting of longitudinal from transverse optical modes is missing at Γ and rough near it. A shell ends at the widest gap in its distances that begins within 1.35 times the shortest. For loose contacts a small change of structure can move that end far, so their counts and means can't be compared between polymorphs. The H–H contacts stop at 2.241 Å, and the next is at 2.436 Å. The H–S contacts stop at 3.843 Å, and the next is at 4.109 Å. No G(r) is given for neutrons, since the mean scattering length that divides it is near zero or isn't tabulated. Hydrogen's ln β is rough, since it is first order in a mass that doubles.
